# Absorption with the atoms in motion: MgHg2B12O21, polymorph F1

The nominal charges in MgHg2B12O21 are Mg +2, Hg +2, B +3 and O -2.

## Absorption with the atoms in motion, of MgHg2B12O21 in polymorph F1

Structure: F1-1 (P1), 36 atoms; these results are for that ordering alone

Displacing a supercell's atoms lets light drive transitions that the static crystal forbids, by momentum or by symmetry, and it shifts and smears the allowed ones. So the independent-particle spectrum of the main supercell of 144 atoms, from the calculation of the gap against temperature, is compared at rest and as displaced for 300 K. Each is VASP's, in r²SCAN+rVV10 at the held density, on a 3×2×2 mesh of 6 distinct wave vectors, with Gaussians of 0.1 eV. It is used up to 6.86 eV, within which the empty bands cover every transition. The density comes from one wave vector and the mesh need not have the crystal's symmetry, so directions that should be alike can differ a little.

### At rest

The least gap on the mesh is 2.8623 eV. VASP printed these diagonal components:

```
  frequency dependent IMAGINARY DIELECTRIC FUNCTION (independent particle, no local field effects) density-density
     E(ev)      X         Y         Z
    2.000000    0.000000    0.000000    0.000000
    2.100000    0.000000    0.000000    0.000000
    2.200000    0.000000    0.000000    0.000000
    2.300000    0.000000    0.000000    0.000000
    2.400000    0.000000    0.000000    0.000000
    2.500000    0.000000    0.000000    0.000000
    2.600000    0.000002    0.000093    0.000070
    2.700000    0.000173    0.007075    0.005513
    2.800000    0.003022    0.083439    0.069924
    2.900000    0.009422    0.188888    0.184884
    3.000000    0.008928    0.192839    0.231267
    3.100000    0.007671    0.226327    0.263623
    3.200000    0.008027    0.206995    0.243329
    3.300000    0.020513    0.217752    0.240715
    3.400000    0.054259    0.210033    0.237641
    3.500000    0.144300    0.154131    0.192434
    3.600000    0.361413    0.167025    0.181410
    3.700000    0.479008    0.180757    0.229129
    3.800000    0.534475    0.173185    0.290002
    3.900000    0.647987    0.238829    0.353729
    4.000000    0.625822    0.258879    0.372433
    4.100000    0.652435    0.237472    0.362382
    4.200000    0.788450    0.263592    0.490900
    4.300000    1.051376    0.324911    0.711026
    4.400000    1.485778    0.414501    0.895381
    4.500000    1.168970    0.524909    0.806255
    4.600000    0.880748    0.693257    0.742475
    4.700000    0.805093    0.997323    0.920504
    4.800000    0.752012    0.998311    0.856563
    4.900000    0.785203    0.986910    0.643294
    5.000000    0.985762    0.939446    0.526005
    5.100000    1.119737    0.980587    0.621854
    5.200000    1.085317    1.215429    0.663034
    5.300000    0.971690    1.278433    0.730705
    5.400000    0.791296    1.308518    0.760167
    5.500000    0.685593    1.504947    0.693981
    5.600000    0.710939    1.520088    0.651744
    5.700000    0.627185    1.365052    0.562298
    5.800000    0.489166    1.279931    0.483635
    5.900000    0.433301    1.005245    0.426467
    6.000000    0.398146    0.845915    0.407444
    6.100000    0.385388    0.879943    0.413819
    6.200000    0.450631    0.903085    0.360436
    6.300000    0.468044    1.001714    0.378600
    6.400000    0.424646    1.192961    0.390774
    6.500000    0.414305    1.212276    0.336580
    6.600000    0.422534    1.117888    0.339929
    6.700000    0.487725    1.075467    0.364284
    6.800000    0.586421    1.014236    0.471427
```

### At 300 K, pattern 1, forward

The least gap on the mesh is 2.5346 eV. VASP printed these diagonal components:

```
  frequency dependent IMAGINARY DIELECTRIC FUNCTION (independent particle, no local field effects) density-density
     E(ev)      X         Y         Z
    2.000000    0.000000    0.000000    0.000000
    2.100000    0.000000    0.000000    0.000000
    2.200000    0.000000    0.000001    0.000000
    2.300000    0.000041    0.000229    0.000157
    2.400000    0.001833    0.009905    0.007024
    2.500000    0.012087    0.063068    0.049631
    2.600000    0.020721    0.107655    0.108703
    2.700000    0.040836    0.243326    0.232655
    2.800000    0.063754    0.391116    0.398503
    2.900000    0.085694    0.308007    0.331849
    3.000000    0.092929    0.264447    0.239946
    3.100000    0.080488    0.213755    0.180581
    3.200000    0.092184    0.140778    0.162976
    3.300000    0.181496    0.190772    0.208678
    3.400000    0.211536    0.184807    0.179313
    3.500000    0.269508    0.174348    0.252390
    3.600000    0.415706    0.229785    0.310399
    3.700000    0.498025    0.240371    0.232744
    3.800000    0.506138    0.359173    0.293715
    3.900000    0.491195    0.462899    0.379510
    4.000000    0.597447    0.357809    0.419260
    4.100000    0.720238    0.364258    0.483946
    4.200000    0.736918    0.388409    0.546937
    4.300000    0.939791    0.425432    0.561825
    4.400000    1.097920    0.556985    0.593387
    4.500000    0.979270    0.736014    0.629884
    4.600000    0.817443    0.884531    0.778444
    4.700000    0.920578    1.180538    0.910564
    4.800000    0.959711    1.507932    0.945198
    4.900000    0.947358    1.407494    0.909736
    5.000000    0.962552    1.327509    0.807731
    5.100000    0.868901    1.389873    0.705387
    5.200000    0.939434    1.364425    0.683679
    5.300000    1.144221    1.316855    0.698207
    5.400000    1.046244    1.299715    0.669045
    5.500000    0.850115    1.313059    0.637631
    5.600000    0.761054    1.227126    0.585857
    5.700000    0.791694    1.045010    0.527245
    5.800000    0.728007    0.894595    0.489779
    5.900000    0.561087    0.841763    0.413600
    6.000000    0.494383    0.863220    0.352277
    6.100000    0.450770    0.841382    0.357688
    6.200000    0.441401    0.872132    0.401526
    6.300000    0.459575    0.930597    0.436230
    6.400000    0.496273    0.982744    0.450174
    6.500000    0.501466    0.999297    0.444283
    6.600000    0.532342    0.928178    0.442920
    6.700000    0.531412    0.944943    0.461066
    6.800000    0.519359    0.994194    0.467216
```

### At 300 K, pattern 1, reversed

The least gap on the mesh is 2.6795 eV. VASP printed these diagonal components:

```
  frequency dependent IMAGINARY DIELECTRIC FUNCTION (independent particle, no local field effects) density-density
     E(ev)      X         Y         Z
    2.000000    0.000000    0.000000    0.000000
    2.100000    0.000000    0.000000    0.000000
    2.200000    0.000000    0.000000    0.000000
    2.300000    0.000000    0.000000    0.000000
    2.400000    0.000004    0.000018    0.000011
    2.500000    0.000408    0.002006    0.001321
    2.600000    0.007283    0.034836    0.025651
    2.700000    0.031805    0.112015    0.104054
    2.800000    0.051749    0.115816    0.139080
    2.900000    0.044531    0.149168    0.139626
    3.000000    0.070299    0.268673    0.253196
    3.100000    0.103402    0.269003    0.311900
    3.200000    0.144504    0.226917    0.255262
    3.300000    0.212931    0.206396    0.220129
    3.400000    0.331937    0.233449    0.280245
    3.500000    0.391521    0.255915    0.336000
    3.600000    0.440741    0.205462    0.298340
    3.700000    0.463498    0.248686    0.360793
    3.800000    0.493589    0.335168    0.526911
    3.900000    0.703524    0.453313    0.543247
    4.000000    0.876338    0.447076    0.493245
    4.100000    1.016306    0.454572    0.575506
    4.200000    1.083887    0.466208    0.695628
    4.300000    0.982696    0.492594    0.834859
    4.400000    0.832837    0.540129    0.896242
    4.500000    0.789949    0.604958    0.783360
    4.600000    0.778095    0.734168    0.669847
    4.700000    0.785577    0.864037    0.707365
    4.800000    0.873411    0.888858    0.792637
    4.900000    0.904408    0.908652    0.754257
    5.000000    0.821055    0.841968    0.681800
    5.100000    0.718317    0.878510    0.673681
    5.200000    0.720138    1.015739    0.642036
    5.300000    0.753709    1.154245    0.632120
    5.400000    0.742972    1.128037    0.637977
    5.500000    0.712805    0.981424    0.579797
    5.600000    0.664918    0.938095    0.528445
    5.700000    0.617788    1.022328    0.530979
    5.800000    0.551643    1.026120    0.533797
    5.900000    0.523594    1.006294    0.520783
    6.000000    0.493187    1.069580    0.519008
    6.100000    0.500626    1.152729    0.510850
    6.200000    0.453317    1.235147    0.483081
    6.300000    0.421347    1.230544    0.459953
    6.400000    0.437940    1.068508    0.413644
    6.500000    0.543765    1.077742    0.410582
    6.600000    0.603296    1.014251    0.443447
    6.700000    0.635721    0.937391    0.526508
    6.800000    0.657593    0.888753    0.573985
```

### At 300 K, pattern 2, forward

The least gap on the mesh is 2.2768 eV. VASP printed these diagonal components:

```
  frequency dependent IMAGINARY DIELECTRIC FUNCTION (independent particle, no local field effects) density-density
     E(ev)      X         Y         Z
    2.000000    0.000001    0.000007    0.000006
    2.100000    0.000078    0.000711    0.000653
    2.200000    0.001182    0.009870    0.009886
    2.300000    0.003283    0.023920    0.028511
    2.400000    0.003638    0.041585    0.041048
    2.500000    0.005159    0.132313    0.101198
    2.600000    0.009163    0.184118    0.161366
    2.700000    0.016300    0.110545    0.103178
    2.800000    0.039003    0.164972    0.159286
    2.900000    0.064383    0.348383    0.379360
    3.000000    0.055459    0.201141    0.279139
    3.100000    0.059860    0.093345    0.186679
    3.200000    0.163568    0.133465    0.225749
    3.300000    0.327769    0.157797    0.310282
    3.400000    0.342201    0.191284    0.417849
    3.500000    0.309913    0.283479    0.438165
    3.600000    0.481214    0.287768    0.336320
    3.700000    0.643070    0.287803    0.367183
    3.800000    0.652517    0.358761    0.510613
    3.900000    0.815911    0.397996    0.555504
    4.000000    0.985830    0.460623    0.472184
    4.100000    1.155348    0.610139    0.564128
    4.200000    1.115175    0.618838    0.701750
    4.300000    0.919774    0.577345    0.704955
    4.400000    0.830726    0.639071    0.763809
    4.500000    0.976877    0.729526    0.820410
    4.600000    1.183168    0.843349    0.818468
    4.700000    1.087871    0.978466    0.814668
    4.800000    0.938787    0.931848    0.767125
    4.900000    1.035465    0.985127    0.714936
    5.000000    1.176533    1.063254    0.711629
    5.100000    1.022094    1.142082    0.713149
    5.200000    0.898363    1.096872    0.638293
    5.300000    0.920869    1.161432    0.584962
    5.400000    0.872915    1.244729    0.524953
    5.500000    0.723334    1.367452    0.515963
    5.600000    0.605495    1.387255    0.520283
    5.700000    0.529863    1.282820    0.499080
    5.800000    0.523793    1.182232    0.469637
    5.900000    0.525536    1.187082    0.426160
    6.000000    0.486560    1.103624    0.394143
    6.100000    0.445798    0.995519    0.375810
    6.200000    0.470759    1.013975    0.389721
    6.300000    0.507434    1.130362    0.428431
    6.400000    0.578268    1.134459    0.501359
    6.500000    0.601360    1.096020    0.545115
    6.600000    0.563243    1.095049    0.518990
    6.700000    0.545193    1.056993    0.564076
    6.800000    0.564329    1.006238    0.622637
```

### At 300 K, pattern 2, reversed

The least gap on the mesh is 2.5877 eV. VASP printed these diagonal components:

```
  frequency dependent IMAGINARY DIELECTRIC FUNCTION (independent particle, no local field effects) density-density
     E(ev)      X         Y         Z
    2.000000    0.000000    0.000000    0.000000
    2.100000    0.000000    0.000000    0.000000
    2.200000    0.000000    0.000000    0.000000
    2.300000    0.000001    0.000005    0.000003
    2.400000    0.000090    0.000548    0.000403
    2.500000    0.001657    0.010347    0.008185
    2.600000    0.005873    0.043215    0.039575
    2.700000    0.005829    0.066878    0.068539
    2.800000    0.004098    0.076701    0.095175
    2.900000    0.008780    0.189718    0.252693
    3.000000    0.017051    0.239766    0.295214
    3.100000    0.031995    0.151734    0.179207
    3.200000    0.056852    0.181394    0.195259
    3.300000    0.102456    0.246982    0.256910
    3.400000    0.216893    0.158258    0.222679
    3.500000    0.419123    0.244250    0.337093
    3.600000    0.483560    0.333183    0.428942
    3.700000    0.466828    0.285650    0.397705
    3.800000    0.535079    0.246414    0.333144
    3.900000    0.621165    0.305309    0.369996
    4.000000    0.640783    0.356183    0.604506
    4.100000    0.713258    0.368556    0.731342
    4.200000    0.769758    0.433994    0.682899
    4.300000    0.958843    0.563711    0.714161
    4.400000    0.995709    0.677358    0.696820
    4.500000    0.807333    0.705520    0.589854
    4.600000    0.761780    0.800552    0.601066
    4.700000    0.805794    0.968762    0.651726
    4.800000    0.771062    1.024612    0.676753
    4.900000    0.787319    1.074979    0.712415
    5.000000    0.840305    1.049604    0.707856
    5.100000    0.869804    1.065291    0.655835
    5.200000    0.921570    1.000310    0.583287
    5.300000    0.864049    0.998038    0.618579
    5.400000    0.782248    1.188916    0.691704
    5.500000    0.748915    1.340102    0.695203
    5.600000    0.675524    1.310815    0.647495
    5.700000    0.625443    1.176278    0.588670
    5.800000    0.553978    1.072910    0.564616
    5.900000    0.436041    1.017581    0.528105
    6.000000    0.391371    0.986966    0.479763
    6.100000    0.412096    1.008503    0.432810
    6.200000    0.449864    0.961100    0.417723
    6.300000    0.506004    0.895055    0.450143
    6.400000    0.584595    0.954339    0.503257
    6.500000    0.593144    1.014174    0.466407
    6.600000    0.541915    1.004804    0.458655
    6.700000    0.574243    1.036607    0.511677
    6.800000    0.692537    1.060685    0.527869
```

### The onset and the weight

VASP's data file has the same curves more finely. Averaged over the three directions, over steps of 0.02 eV, and over each pair of arrangements, they are:

```
E (eV), at rest, pattern 1, pattern 2
2.08 0.0000 0.0000 0.0001
2.10 0.0000 0.0000 0.0002
2.12 0.0000 0.0000 0.0005
2.14 0.0000 0.0000 0.0009
2.16 0.0000 0.0000 0.0015
2.18 0.0000 0.0000 0.0024
2.20 0.0000 0.0000 0.0035
2.22 0.0000 0.0000 0.0048
2.24 0.0000 0.0000 0.0061
2.26 0.0000 0.0000 0.0074
2.28 0.0000 0.0000 0.0085
2.30 0.0000 0.0001 0.0093
2.32 0.0000 0.0002 0.0099
2.34 0.0000 0.0004 0.0104
2.36 0.0000 0.0009 0.0111
2.38 0.0000 0.0017 0.0124
2.40 0.0000 0.0032 0.0146
2.42 0.0000 0.0053 0.0180
2.44 0.0000 0.0084 0.0228
2.46 0.0000 0.0122 0.0287
2.48 0.0000 0.0166 0.0356
2.50 0.0000 0.0214 0.0432
2.52 0.0000 0.0263 0.0508
2.54 0.0000 0.0312 0.0581
2.56 0.0000 0.0366 0.0648
2.58 0.0000 0.0429 0.0702
2.60 0.0001 0.0510 0.0738
2.62 0.0002 0.0615 0.0751
2.64 0.0004 0.0749 0.0741
2.66 0.0010 0.0909 0.0710
2.68 0.0022 0.1087 0.0665
2.70 0.0044 0.1274 0.0620
2.72 0.0083 0.1457 0.0589
2.74 0.0146 0.1623 0.0589
2.76 0.0239 0.1763 0.0635
2.78 0.0366 0.1868 0.0738
2.80 0.0522 0.1931 0.0902
2.82 0.0700 0.1950 0.1122
2.84 0.0881 0.1930 0.1378
2.86 0.1047 0.1880 0.1643
2.88 0.1181 0.1819 0.1884
2.90 0.1275 0.1767 0.2067
2.92 0.1331 0.1742 0.2170
2.94 0.1360 0.1757 0.2184
2.96 0.1379 0.1811 0.2115
2.98 0.1404 0.1892 0.1982
3.00 0.1444 0.1981 0.1812
3.02 0.1500 0.2053 0.1632
3.04 0.1563 0.2088 0.1464
3.06 0.1617 0.2076 0.1325
3.08 0.1651 0.2019 0.1227
3.10 0.1657 0.1931 0.1174
3.12 0.1639 0.1835 0.1171
3.14 0.1607 0.1753 0.1217
3.16 0.1573 0.1700 0.1308
3.18 0.1545 0.1685 0.1437
3.20 0.1529 0.1706 0.1595
3.22 0.1524 0.1755 0.1768
3.24 0.1531 0.1822 0.1942
3.26 0.1547 0.1895 0.2103
3.28 0.1570 0.1967 0.2236
3.30 0.1596 0.2034 0.2335
3.32 0.1621 0.2097 0.2400
3.34 0.1640 0.2158 0.2440
3.36 0.1655 0.2223 0.2472
3.38 0.1666 0.2292 0.2514
3.40 0.1673 0.2369 0.2584
3.42 0.1675 0.2452 0.2692
3.44 0.1669 0.2538 0.2838
3.46 0.1655 0.2625 0.3012
3.48 0.1639 0.2712 0.3201
3.50 0.1638 0.2799 0.3385
3.52 0.1676 0.2885 0.3551
3.54 0.1771 0.2967 0.3688
3.56 0.1929 0.3043 0.3791
3.58 0.2136 0.3110 0.3866
3.60 0.2365 0.3167 0.3917
3.62 0.2579 0.3214 0.3955
3.64 0.2749 0.3255 0.3985
3.66 0.2863 0.3296 0.4015
3.68 0.2928 0.3344 0.4046
3.70 0.2963 0.3408 0.4081
3.72 0.2992 0.3497 0.4121
3.74 0.3036 0.3618 0.4169
3.76 0.3105 0.3776 0.4228
3.78 0.3203 0.3970 0.4302
3.80 0.3327 0.4192 0.4396
3.82 0.3474 0.4424 0.4511
3.84 0.3638 0.4643 0.4646
3.86 0.3812 0.4829 0.4797
3.88 0.3982 0.4966 0.4954
3.90 0.4133 0.5054 0.5109
3.92 0.4245 0.5103 0.5259
3.94 0.4304 0.5133 0.5403
3.96 0.4308 0.5169 0.5547
3.98 0.4263 0.5228 0.5699
4.00 0.4190 0.5321 0.5868
4.02 0.4113 0.5446 0.6060
4.04 0.4058 0.5594 0.6272
4.06 0.4045 0.5748 0.6494
4.08 0.4084 0.5895 0.6710
4.10 0.4177 0.6023 0.6902
4.12 0.4316 0.6133 0.7052
4.14 0.4490 0.6229 0.7152
4.16 0.4689 0.6323 0.7202
4.18 0.4906 0.6422 0.7213
4.20 0.5145 0.6530 0.7204
4.22 0.5411 0.6646 0.7197
4.24 0.5716 0.6763 0.7210
4.26 0.6072 0.6872 0.7249
4.28 0.6485 0.6971 0.7315
4.30 0.6961 0.7062 0.7398
4.32 0.7489 0.7150 0.7486
4.34 0.8040 0.7241 0.7564
4.36 0.8567 0.7338 0.7623
4.38 0.9010 0.7438 0.7658
4.40 0.9307 0.7528 0.7672
4.42 0.9417 0.7595 0.7669
4.44 0.9332 0.7628 0.7661
4.46 0.9083 0.7623 0.7660
4.48 0.8726 0.7588 0.7676
4.50 0.8336 0.7540 0.7718
4.52 0.7982 0.7499 0.7790
4.54 0.7719 0.7490 0.7893
4.56 0.7583 0.7529 0.8025
4.58 0.7589 0.7624 0.8179
4.60 0.7728 0.7774 0.8347
4.62 0.7976 0.7969 0.8514
4.64 0.8288 0.8196 0.8662
4.66 0.8610 0.8441 0.8774
4.68 0.8885 0.8694 0.8836
4.70 0.9069 0.8947 0.8842
4.72 0.9140 0.9196 0.8798
4.74 0.9104 0.9432 0.8719
4.76 0.8991 0.9645 0.8631
4.78 0.8841 0.9820 0.8558
4.80 0.8691 0.9942 0.8520
4.82 0.8556 1.0003 0.8524
4.84 0.8435 1.0001 0.8570
4.86 0.8314 0.9943 0.8649
4.88 0.8184 0.9844 0.8746
4.90 0.8053 0.9719 0.8850
4.92 0.7942 0.9584 0.8952
4.94 0.7884 0.9447 0.9045
4.96 0.7902 0.9315 0.9127
4.98 0.8004 0.9188 0.9195
5.00 0.8173 0.9072 0.9247
5.02 0.8380 0.8967 0.9280
5.04 0.8590 0.8879 0.9286
5.06 0.8778 0.8808 0.9262
5.08 0.8936 0.8757 0.9203
5.10 0.9074 0.8726 0.9112
5.12 0.9212 0.8715 0.8997
5.14 0.9366 0.8727 0.8871
5.16 0.9540 0.8767 0.8748
5.18 0.9718 0.8840 0.8644
5.20 0.9876 0.8944 0.8566
5.22 0.9991 0.9073 0.8520
5.24 1.0047 0.9211 0.8505
5.26 1.0047 0.9339 0.8513
5.28 1.0004 0.9438 0.8541
5.30 0.9935 0.9496 0.8580
5.32 0.9855 0.9508 0.8628
5.34 0.9771 0.9476 0.8680
5.36 0.9686 0.9411 0.8734
5.38 0.9605 0.9318 0.8789
5.40 0.9535 0.9206 0.8842
5.42 0.9485 0.9077 0.8891
5.44 0.9467 0.8934 0.8934
5.46 0.9485 0.8780 0.8966
5.48 0.9538 0.8619 0.8984
5.50 0.9616 0.8458 0.8983
5.52 0.9698 0.8303 0.8958
5.54 0.9761 0.8160 0.8903
5.56 0.9777 0.8034 0.8819
5.58 0.9728 0.7929 0.8708
5.60 0.9605 0.7844 0.8577
5.62 0.9418 0.7776 0.8434
5.64 0.9190 0.7721 0.8285
5.66 0.8950 0.7671 0.8133
5.68 0.8721 0.7619 0.7983
5.70 0.8517 0.7557 0.7837
5.72 0.8333 0.7483 0.7699
5.74 0.8155 0.7393 0.7573
5.76 0.7965 0.7288 0.7461
5.78 0.7750 0.7169 0.7364
5.80 0.7508 0.7040 0.7279
5.82 0.7246 0.6906 0.7200
5.84 0.6978 0.6773 0.7122
5.86 0.6715 0.6648 0.7041
5.88 0.6460 0.6538 0.6956
5.90 0.6218 0.6447 0.6867
5.92 0.5993 0.6379 0.6777
5.94 0.5798 0.6335 0.6684
5.96 0.5647 0.6313 0.6591
5.98 0.5550 0.6310 0.6497
6.00 0.5508 0.6320 0.6404
6.02 0.5510 0.6335 0.6318
6.04 0.5535 0.6349 0.6242
6.06 0.5564 0.6357 0.6183
6.08 0.5586 0.6359 0.6142
6.10 0.5597 0.6357 0.6118
6.12 0.5602 0.6358 0.6111
6.14 0.5612 0.6368 0.6115
6.16 0.5631 0.6393 0.6127
6.18 0.5666 0.6430 0.6145
6.20 0.5715 0.6478 0.6173
6.22 0.5778 0.6526 0.6211
6.24 0.5853 0.6566 0.6264
6.26 0.5942 0.6588 0.6336
6.28 0.6045 0.6587 0.6425
6.30 0.6162 0.6563 0.6530
6.32 0.6289 0.6522 0.6645
6.34 0.6417 0.6476 0.6766
6.36 0.6534 0.6437 0.6885
6.38 0.6629 0.6415 0.6996
6.40 0.6692 0.6417 0.7093
6.42 0.6721 0.6442 0.7168
6.44 0.6715 0.6486 0.7217
6.46 0.6679 0.6538 0.7237
6.48 0.6618 0.6589 0.7228
6.50 0.6544 0.6627 0.7193
6.52 0.6466 0.6649 0.7139
6.54 0.6396 0.6652 0.7080
6.56 0.6339 0.6641 0.7025
6.58 0.6297 0.6623 0.6987
6.60 0.6268 0.6608 0.6973
6.62 0.6253 0.6604 0.6982
6.64 0.6255 0.6617 0.7011
6.66 0.6281 0.6645 0.7053
6.68 0.6338 0.6685 0.7100
6.70 0.6426 0.6728 0.7148
6.72 0.6537 0.6765 0.7196
6.74 0.6655 0.6792 0.7248
6.76 0.6762 0.6808 0.7309
6.78 0.6846 0.6819 0.7379
6.80 0.6906 0.6836 0.7457
6.82 0.6946 0.6869 0.7536
6.84 0.6978 0.6925 0.7607
```

Each is summed from zero, a row standing for 0.01 eV on either side, and the table gives the photon energy by which the area reaches each value. Areas are used since the mesh leaves spikes in the curve itself.

| Area under ε₂ from zero (eV) | Reached at rest by (eV) | At 300 K, pattern 1 (eV) | At 300 K, pattern 2 (eV) | Shift (meV) |
| --- | --- | --- | --- | --- |
| 0.01 | 2.886 | 2.673 | 2.591 | −254 ± 41 |
| 0.03 | 3.031 | 2.801 | 2.848 | −207 ± 23 |
| 0.1 | 3.466 | 3.172 | 3.267 | −247 ± 47 |
| 0.3 | 4.091 | 3.863 | 3.843 | −238 ± 10 |
| 1 | 5.002 | 4.840 | 4.804 | −180 ± 18 |

The area in each window, in eV, shows how the motion changes the absorption there.

| Window (eV) | At rest | At 300 K |
| --- | --- | --- |
| 2.0 to 2.5 | 0.0000 | 0.0029 ± 0.0017 |
| 2.5 to 3.0 | 0.0254 | 0.0606 ± 0.0050 |
| 3.0 to 3.5 | 0.0802 | 0.1029 ± 0.0015 |
| 3.5 to 4.0 | 0.1574 | 0.2100 ± 0.0113 |
| 4.0 to 4.5 | 0.3198 | 0.3483 ± 0.0119 |
| 4.5 to 5.0 | 0.4154 | 0.4388 ± 0.0083 |
| 5.0 to 5.5 | 0.4736 | 0.4470 ± 0.0046 |
| 5.5 to 6.0 | 0.3945 | 0.3725 ± 0.0104 |
| 6.0 to 6.5 | 0.3022 | 0.3249 ± 0.0021 |

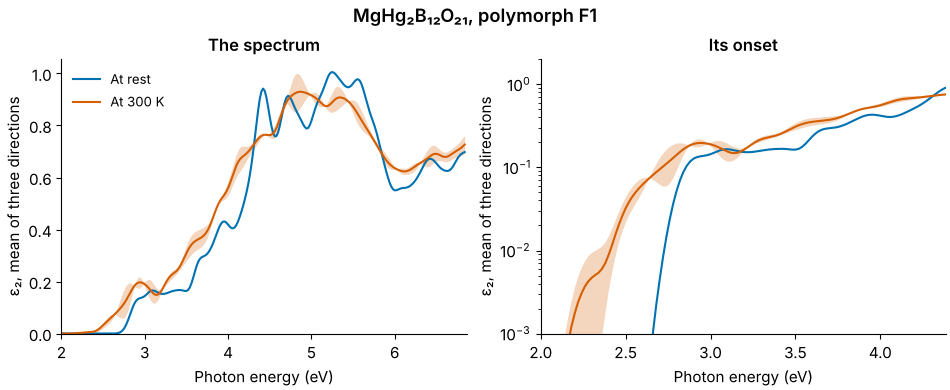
The imaginary part of the permittivity in a supercell of 144 atoms, at rest and displaced as at 300 K, on a linear and a logarithmic scale. The shading spans the two pairs of arrangements. Both curves have the same Gaussian smearing of 0.1 eV.

### Limits

The mesh's least gap at rest is 2.86 eV, against 2.74 eV at the wave vectors where the gap's shift is followed. A mesh this coarse can leave false peaks in either curve, and no finer one was tried.

The smallest areas can follow the smearing's tail and each arrangement's outermost levels, whose least gaps on the mesh are 2.53, 2.68, 2.28 and 2.59 eV. Those depend on the supercell's size, so these shifts aren't the gap's.

Electrons and holes don't interact, the gap is that of r²SCAN+rVV10, and spin–orbit coupling, thermal expansion and polar waves longer than the supercell are left out.

The bars are half the difference between two pairs of arrangements, and at least one in the last digit. They cover sampling alone, and two pairs can agree by chance.

The displacements are those of PET-MAD's harmonic phonons, and DFT's restoring work on them is 1.04 times the harmonic one.

### Wall time and hardware

VASP, r²SCAN+rVV10, self-consistent density and optical spectrum of a supercell of 144 atoms: 38 min of wall time in one run, on 60 virtual x86-64 CPUs of shared hosts, with one rank on each or on every other one
VASP, r²SCAN+rVV10, self-consistent density and optical spectrum of a supercell of 144 atoms: a median of 44.5 min of wall time each (26 to 48 over 4 runs, to the nearest minute), on 16 virtual x86-64 CPUs of shared hosts
